# The search for the structures of Ga2Ir3Pb3O12

The nominal charges in Ga2Ir3Pb3O12 are Ga +3, Ir +4, Pb +2 and O -2. A search relaxed 36072 starts, in cells of up to 60 atoms, and found 3476 distinct states, numbered from the lowest. These energies come from a learned interatomic potential, not from DFT, and are for static structures at zero pressure. They are in meV per atom above the lowest state. A structure is given by its space group, its conventional cell in Å and degrees, and one atom of each site, with its Wyckoff position and fractional coordinates. Wave vectors and meshes refer to the primitive cell that was calculated, which isn't always the one printed. An atom's neighbours are those within 1.2 times the distance of its nearest, with each distance scaled by the two atoms' covalent radii, and any within the sum of those radii.

## The course of the search

Of the states, 3 lie within 5 meV/atom of the lowest, 5 within 10, 78 within 25, 904 within 50 and 2217 within 100. After the first search, 3 more lineages each began from starts of their own, and then all were merged. Before the merger the first search ended at +14.5 meV/atom, and the others at 0.0, +24.2 and +6.1. No start reached the lowest state directly: it came from changing or reordering another, so a lower state may well exist. Within 50 meV/atom of it, starts reached 901 states, 600 of them only once and 72 twice. By the Chao1 estimate about 2462 more in that range were missed.

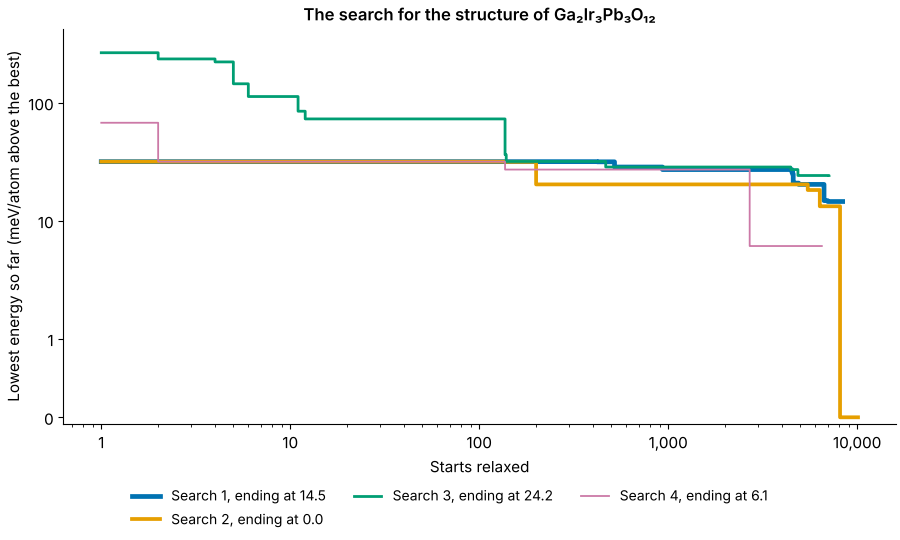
The lowest energy against the number of starts in 4 independent searches, which ended at 14.5, 0.0, 24.2 and 6.1 meV/atom above the lowest state. They were then merged, and 3,960 more starts, not shown, found nothing lower. The energy axis is linear up to 1 meV/atom and logarithmic above.

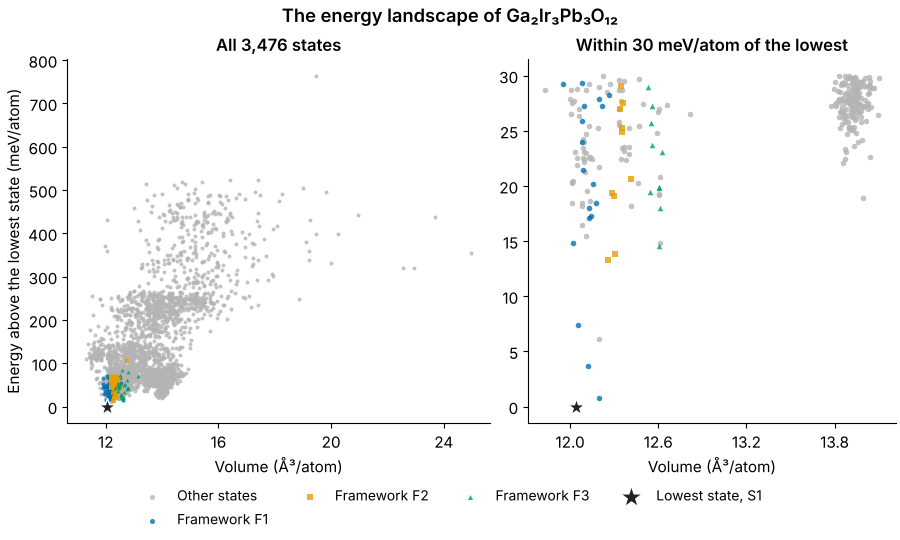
The energy and volume of the 3,476 states that the search relaxed fully, of which 275 lie within 30 meV/atom of the lowest. The lowest, S1, has space group P1 and 12.04 Å³/atom. Only the lower starts were followed to the end, so high states are under-counted. A framework's colour marks any state that loosely matches its geometry, in a cell of any size.

## The low-lying structures

S1, with 20 atoms in the cell that was calculated:
P1; a 5.584, b 7.217, c 7.253, α 119.0, β 93.6, γ 105.0
Ga 0.029 0.526 0.718
Ga 0.986 0.011 0.208
Ir 0.499 0.981 0.497
Ir 0.494 0.476 0.489
Ir 0.479 0.980 0.993
Pb 0.979 0.486 0.229
Pb 0.942 0.007 0.676
Pb 0.511 0.492 0.974
O 0.866 0.637 0.567
O 0.124 0.918 0.382
O 0.112 0.325 0.427
O 0.626 0.921 0.216
O 0.098 0.390 0.875
O 0.111 0.828 0.976
O 0.418 0.658 0.774
O 0.400 0.651 0.365
O 0.848 0.091 0.006
O 0.359 0.048 0.766
O 0.629 0.319 0.617
O 0.516 0.290 0.193
Ga has 5 or 6 O at 1.88–2.18 Å; Ir has 5 or 6 O at 1.93–2.08 Å; Pb has 4 to 7 O at 2.18–2.61 Å (uncounted ones from 2.63); Ir–Pb contacts of 2.63 Å.
Volume 12.04 Å³/atom. Energy 0.0 meV/atom.
By those neighbours, the Ga polyhedra share corners with one another and form chains; the Ir polyhedra share corners with one another and form sheets; the Pb polyhedra share corners and edges with one another and form chains. All the bonds between cations and anions together form a three-dimensional network.

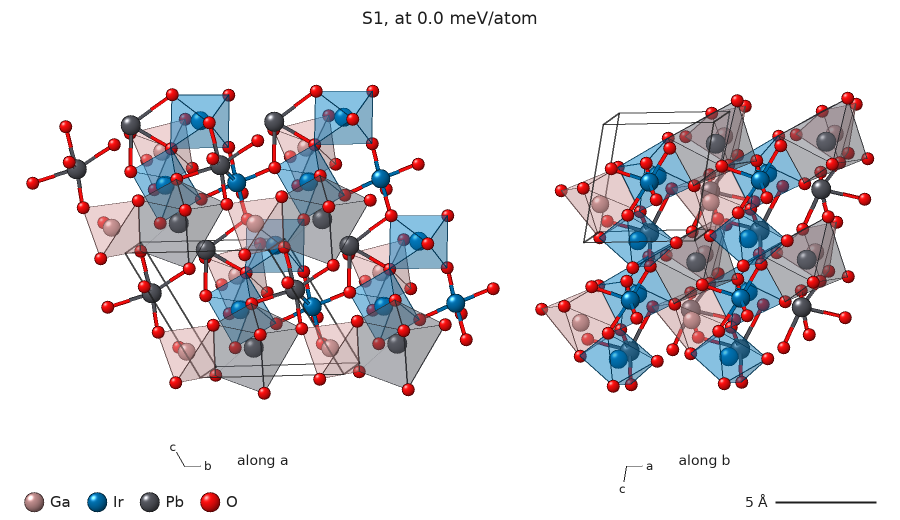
S1, at 0.0 meV/atom, seen along a (left) and along b (right), with its conventional cell outlined. Polyhedra are drawn round Ga, Ir and Pb where four to nine neighbours enclose it.

S2, with 20 atoms in the cell that was calculated:
P1; a 5.570, b 7.299, c 7.321, α 60.6, β 71.6, γ 74.7
Ga 0.014 0.182 0.287
Ga 0.993 0.215 0.777
Ir 0.968 0.681 0.306
Ir 0.493 0.998 0.514
Ir 0.480 0.011 0.011
Pb 0.967 0.740 0.786
Pb 0.528 0.529 0.480
Pb 0.496 0.484 0.029
O 0.869 0.897 0.429
O 0.116 0.483 0.573
O 0.106 0.086 0.591
O 0.637 0.280 0.814
O 0.077 0.478 0.171
O 0.120 0.181 0.997
O 0.387 0.090 0.246
O 0.381 0.712 0.674
O 0.842 0.886 0.035
O 0.337 0.740 0.193
O 0.648 0.267 0.365
O 0.559 0.926 0.785
Ga has 4 or 6 O at 1.84–2.17 Å; Ir has 5 or 6 O at 1.92–2.06 Å; Pb has 5 or 6 O at 2.18–2.64 Å (uncounted ones from 2.68); Ir–Pb contacts of 2.63 Å.
Volume 12.19 Å³/atom. Energy +0.8 meV/atom.
By those neighbours, the Ga polyhedra share corners with one another and form chains; the Ir polyhedra share corners with one another and form sheets; the Pb polyhedra share corners and edges with one another and form chains. All the bonds between cations and anions together form a three-dimensional network.

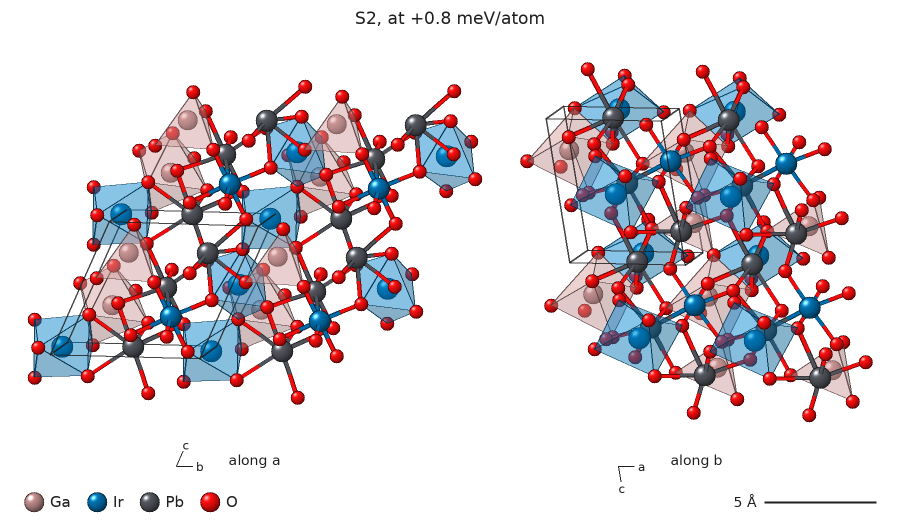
S2, at +0.8 meV/atom, seen along a (left) and along b (right), with its conventional cell outlined. Polyhedra are drawn round Ga and Ir where four to nine neighbours enclose it.

S3, with 60 atoms in the cell that was calculated:
P1; a 5.574, b 7.269, c 18.773, α 96.7, β 91.7, γ 105.3
Ga 0.220 0.945 0.237
Ga 0.083 0.127 0.072
Ga 0.553 0.619 0.570
Ga 0.414 0.809 0.408
Ga 0.880 0.282 0.907
Ga 0.749 0.466 0.735
Ir 0.265 0.448 0.231
Ir 0.668 0.831 0.161
Ir 0.849 0.683 0.330
Ir 0.596 0.125 0.565
Ir 0.001 0.507 0.496
Ir 0.189 0.354 0.665
Ir 0.331 0.682 0.832
Ir 0.333 0.183 0.830
Ir 0.509 0.008 0.995
Pb 0.104 0.663 0.073
Pb 0.645 0.352 0.173
Pb 0.825 0.159 0.323
Pb 0.437 0.334 0.405
Pb 0.976 0.028 0.507
Pb 0.160 0.831 0.658
Pb 0.762 0.005 0.742
Pb 0.948 0.772 0.890
Pb 0.484 0.487 0.991
O 0.325 0.704 0.190
O 0.029 0.335 0.141
O 0.031 0.947 0.139
O 0.435 0.213 0.065
O 0.199 0.203 0.277
O 0.213 0.848 0.334
O 0.859 0.843 0.253
O 0.729 0.596 0.108
O 0.142 0.904 0.999
O 0.933 0.472 0.268
O 0.561 0.053 0.210
O 0.530 0.836 0.065
O 0.654 0.378 0.523
O 0.361 0.012 0.476
O 0.364 0.621 0.471
O 0.758 0.887 0.396
O 0.530 0.877 0.611
O 0.552 0.511 0.661
O 0.192 0.517 0.587
O 0.061 0.274 0.442
O 0.478 0.565 0.322
O 0.261 0.142 0.601
O 0.897 0.729 0.546
O 0.846 0.524 0.405
O 0.984 0.073 0.857
O 0.669 0.670 0.794
O 0.693 0.289 0.804
O 0.106 0.558 0.737
O 0.864 0.521 0.956
O 0.876 0.164 0.999
O 0.514 0.186 0.922
O 0.386 0.927 0.790
O 0.815 0.245 0.658
O 0.561 0.793 0.921
O 0.242 0.422 0.870
O 0.196 0.177 0.734
Ga has 4 to 6 O at 1.85–2.18 Å; Ir has 5 or 6 O at 1.92–2.10 Å; Pb has 5 to 7 O at 2.16–2.69 Å (uncounted ones from 2.65); Ir–Pb contacts of 2.62–2.63 Å.
Volume 12.12 Å³/atom. Energy +3.7 meV/atom.
By those neighbours, the Ga polyhedra share corners with one another and form chains; the Ir polyhedra share corners with one another and form a three-dimensional network; the Pb polyhedra share corners and edges with one another and form chains. All the bonds between cations and anions together form a three-dimensional network.

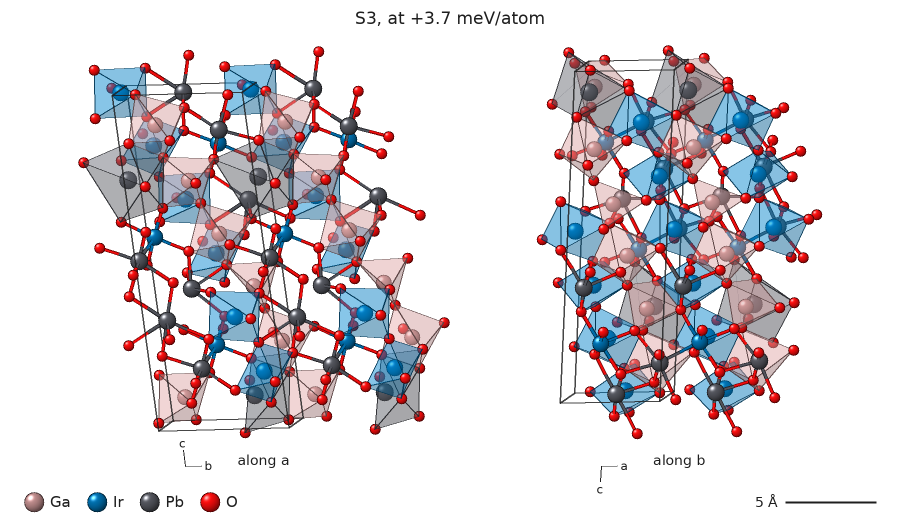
S3, at +3.7 meV/atom, seen along a (left) and along b (right), with its conventional cell outlined. Polyhedra are drawn round Ga, Ir and Pb where four to nine neighbours enclose it.

S4, with 40 atoms in the cell that was calculated:
C2/m; a 21.037, b 6.580, c 7.057, α 90.0, β 92.8, γ 90.0
Ga 8j 0.129 0.737 0.239
Ir 4i 0.250 0.000 0.498
Ir 4i 0.250 0.500 0.000
Ir 2d 0.000 0.500 0.500
Ir 2b 0.000 0.500 0.000
Pb 8j 0.129 0.248 0.736
Pb 4i 0.005 0.000 0.265
O 4i 0.205 0.500 0.745
O 8j 0.192 0.254 0.446
O 8j 0.305 0.752 0.950
O 4i 0.042 0.500 0.754
O 4i 0.104 0.000 0.181
O 8j 0.437 0.216 0.566
O 4i 0.405 0.000 0.890
O 4g 0.000 0.212 0.000
O 4i 0.289 0.500 0.256
Ga has 5 O at 1.85–2.01 Å; Ir has 6 O at 1.90–2.10 Å; Pb has 5 or 6 O at 2.19–2.56 Å.
Volume 12.20 Å³/atom. Energy +6.1 meV/atom.
By those neighbours, the Ga polyhedra share corners with one another and form chains; the Ir polyhedra share corners and edges with one another and form chains and sheets; the Pb polyhedra share corners and edges with one another and form chains. All the bonds between cations and anions together form a three-dimensional network.

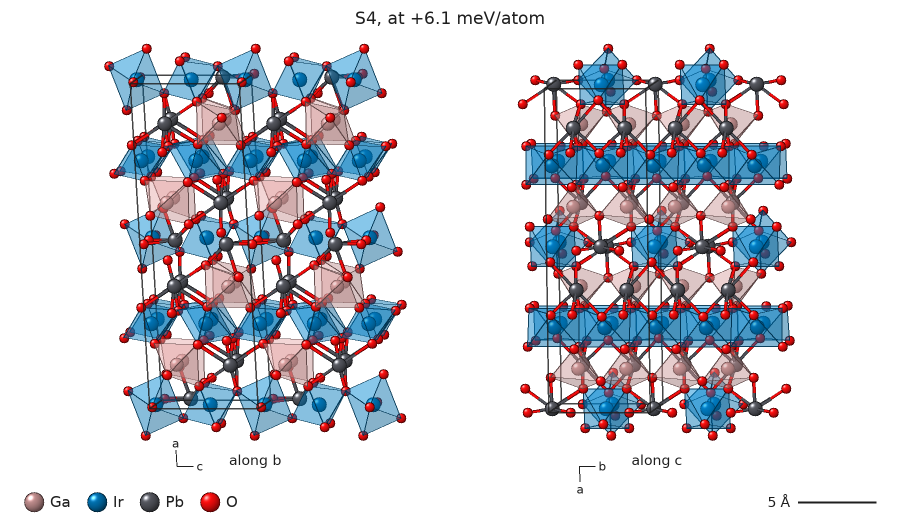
S4, at +6.1 meV/atom, seen along b (left) and along c (right), with its conventional cell outlined. Polyhedra are drawn round Ga and Ir.

S5, with 40 atoms in the cell that was calculated:
P1; a 7.308, b 7.915, c 8.922, α 96.6, β 102.5, γ 103.7
Ga 0.387 0.922 0.104
Ga 0.382 0.386 0.596
Ga 0.894 0.409 0.605
Ga 0.884 0.900 0.096
Ir 0.136 0.139 0.829
Ir 0.508 0.495 0.008
Ir 0.762 0.250 0.249
Ir 0.257 0.240 0.245
Ir 0.264 0.738 0.754
Ir 0.754 0.727 0.749
Pb 0.139 0.616 0.359
Pb 0.515 0.015 0.493
Pb 0.633 0.118 0.855
Pb 0.629 0.642 0.302
Pb 0.010 0.998 0.534
Pb 0.025 0.506 0.993
O 0.829 0.477 0.395
O 0.375 0.305 0.793
O 0.679 0.012 0.097
O 0.752 0.672 0.965
O 0.415 0.811 0.284
O 0.152 0.984 0.132
O 0.492 0.154 0.261
O 0.692 0.348 0.052
O 0.386 0.471 0.383
O 0.736 0.794 0.536
O 0.832 0.183 0.459
O 0.018 0.312 0.209
O 0.316 0.978 0.888
O 0.907 0.843 0.300
O 0.187 0.503 0.606
O 0.257 0.169 0.454
O 0.955 0.294 0.786
O 0.652 0.461 0.654
O 0.988 0.643 0.753
O 0.215 0.828 0.555
O 0.896 0.973 0.870
O 0.273 0.325 0.043
O 0.341 0.674 0.966
O 0.528 0.814 0.739
Ga has 5 or 6 O at 1.85–2.17 Å; Ir has 5 or 6 O at 1.92–2.17 Å; Pb has 5 to 7 O at 2.16–2.68 Å (uncounted ones from 2.65); Ir–Pb contacts of 2.61 Å.
Volume 12.05 Å³/atom. Energy +7.4 meV/atom.
By those neighbours, the Ga polyhedra share corners with one another and form chains; the Ir polyhedra share corners and edges with one another and form sheets; the Pb polyhedra share corners and edges with one another and form chains. All the bonds between cations and anions together form a three-dimensional network.

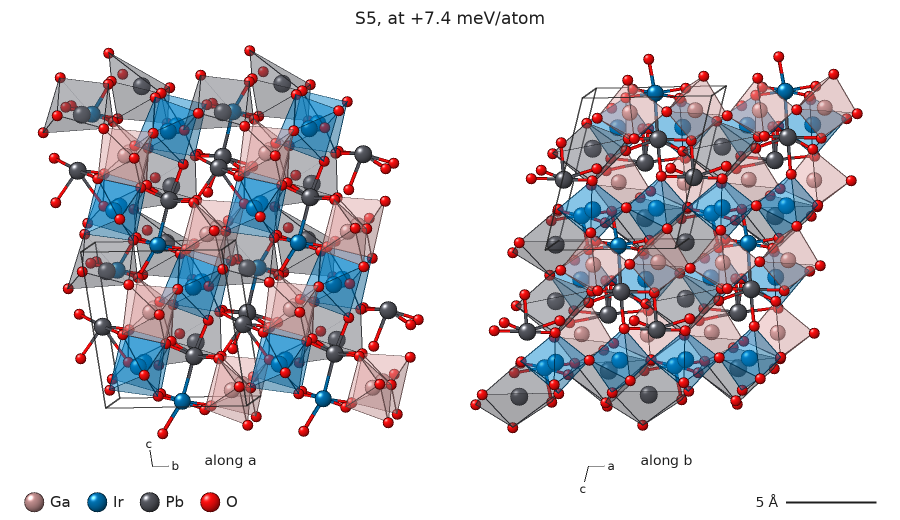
S5, at +7.4 meV/atom, seen along a (left) and along b (right), with its conventional cell outlined. Polyhedra are drawn round Ga, Ir and Pb where four to nine neighbours enclose it.

S6, with 40 atoms in the cell that was calculated:
P1; a 7.205, b 7.802, c 9.444, α 94.0, β 102.1, γ 107.4
Ga 0.842 0.361 0.638
Ga 0.174 0.628 0.368
Ga 0.091 0.132 0.905
Ga 0.329 0.856 0.135
Ir 0.755 0.245 0.247
Ir 0.001 0.488 0.992
Ir 0.254 0.241 0.248
Ir 0.265 0.755 0.752
Ir 0.506 0.002 0.500
Ir 0.766 0.754 0.756
Pb 0.862 0.860 0.124
Pb 0.495 0.493 0.007
Pb 0.552 0.070 0.877
Pb 0.351 0.371 0.623
Pb 0.666 0.622 0.385
Pb 0.008 0.003 0.515
O 0.911 0.487 0.360
O 0.087 0.675 0.169
O 0.100 0.512 0.636
O 0.815 0.615 0.915
O 0.948 0.293 0.819
O 0.698 0.532 0.608
O 0.531 0.344 0.230
O 0.758 0.314 0.043
O 0.326 0.467 0.389
O 0.178 0.346 0.069
O 0.247 0.678 0.955
O 0.481 0.642 0.768
O 0.338 0.242 0.858
O 0.583 0.194 0.669
O 0.586 0.002 0.123
O 0.311 0.110 0.412
O 0.424 0.810 0.328
O 0.185 0.022 0.093
O 0.054 0.882 0.754
O 0.264 0.816 0.544
O 0.830 0.969 0.907
O 0.700 0.885 0.591
O 0.749 0.183 0.457
O 0.977 0.143 0.271
Ga has 5 or 6 O at 1.87–2.24 Å; Ir has 5 or 6 O at 1.92–2.07 Å; Pb has 5 to 7 O at 2.17–2.66 Å (uncounted ones from 2.61); Ir–Pb contacts of 2.69 Å.
Volume 12.26 Å³/atom. Energy +13.3 meV/atom.
By those neighbours, the Ga polyhedra share corners and edges with one another and form isolated groups; the Ir polyhedra share corners with one another and form sheets; the Pb polyhedra share corners and edges with one another and form a three-dimensional network. All the bonds between cations and anions together form a three-dimensional network.

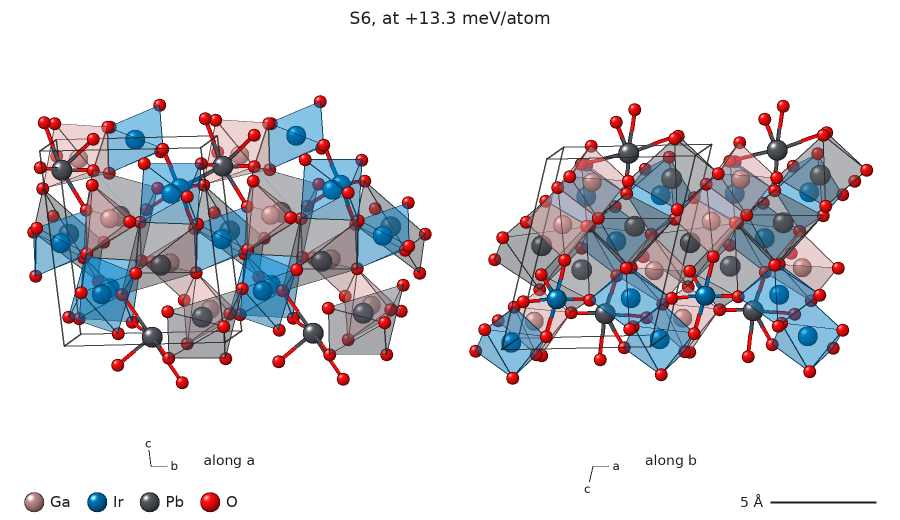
S6, at +13.3 meV/atom, seen along a (left) and along b (right), with its conventional cell outlined. Polyhedra are drawn round Ga, Ir and Pb where four to nine neighbours enclose it.

S7, with 40 atoms in the cell that was calculated:
P1; a 7.281, b 7.781, c 9.396, α 94.6, β 103.0, γ 106.2
Ga 0.875 0.377 0.627
Ga 0.151 0.610 0.372
Ga 0.080 0.125 0.897
Ga 0.325 0.858 0.131
Ir 0.748 0.244 0.243
Ir 0.005 0.488 0.997
Ir 0.249 0.240 0.245
Ir 0.564 0.084 0.887
Ir 0.504 0.999 0.498
Ir 0.761 0.753 0.759
Pb 0.854 0.859 0.125
Pb 0.499 0.483 0.009
Pb 0.367 0.358 0.629
Pb 0.647 0.623 0.386
Pb 0.000 0.998 0.502
Pb 0.288 0.781 0.759
O 0.899 0.473 0.372
O 0.090 0.674 0.184
O 0.127 0.524 0.635
O 0.853 0.651 0.932
O 0.963 0.303 0.810
O 0.709 0.523 0.615
O 0.521 0.336 0.227
O 0.763 0.320 0.039
O 0.325 0.470 0.391
O 0.172 0.336 0.061
O 0.252 0.666 0.971
O 0.502 0.616 0.779
O 0.354 0.212 0.875
O 0.570 0.157 0.689
O 0.567 0.017 0.092
O 0.318 0.123 0.416
O 0.470 0.839 0.313
O 0.166 0.014 0.091
O 0.032 0.910 0.754
O 0.250 0.820 0.513
O 0.794 0.975 0.903
O 0.670 0.852 0.580
O 0.748 0.180 0.462
O 0.977 0.151 0.270
Ga has 4 to 6 O at 1.83–2.12 Å; Ir has 5 or 6 O at 1.93–2.16 Å; Pb has 5 or 6 O at 2.10–2.67 Å (uncounted ones from 2.66); Ir–Pb contacts of 2.62 Å.
Volume 12.30 Å³/atom. Energy +13.9 meV/atom.
By those neighbours, the Ga polyhedra share corners with one another and form isolated groups; the Ir polyhedra share corners and edges with one another and form a three-dimensional network; the Pb polyhedra share corners and edges with one another and form a three-dimensional network. All the bonds between cations and anions together form a three-dimensional network.

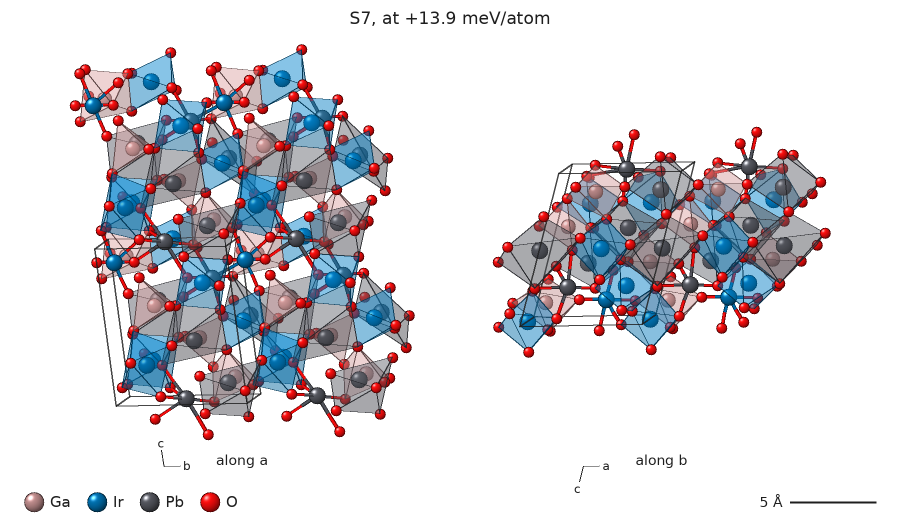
S7, at +13.9 meV/atom, seen along a (left) and along b (right), with its conventional cell outlined. Polyhedra are drawn round Ga, Ir and Pb where four to nine neighbours enclose it.

S8, with 20 atoms in the cell that was calculated:
Cm; a 12.314, b 3.157, c 13.307, α 90.0, β 102.9, γ 90.0
Ga 2a 0.147 0.500 0.882
Ga 2a 0.067 0.000 0.084
Ir 2a 0.125 0.500 0.319
Ir 2a 0.450 0.500 0.696
Ir 2a 0.391 0.000 0.914
Pb 2a 0.327 0.500 0.167
Pb 2a 0.365 0.000 0.453
Pb 2a 0.168 0.500 0.615
O 2a 0.038 0.000 0.344
O 2a 0.219 0.000 0.082
O 2a 0.403 0.500 0.014
O 2a 0.220 0.000 0.869
O 2a 0.048 0.500 0.753
O 2a 0.224 0.500 0.460
O 2a 0.217 0.000 0.293
O 2a 0.050 0.500 0.167
O 2a 0.055 0.500 0.972
O 2a 0.390 0.500 0.821
O 2a 0.358 0.000 0.632
O 2a 0.022 0.000 0.577
Ga has 4 or 6 O at 1.83–2.15 Å; Ir has 6 O at 1.97–2.05 Å; Pb has 3 to 6 O at 2.21–2.74 Å (uncounted ones from 2.79).
Volume 12.61 Å³/atom. Energy +14.5 meV/atom.
By those neighbours, the Ga polyhedra share corners and edges with one another and form chains; the Ir polyhedra share corners and edges with one another and form chains; the Pb polyhedra share corners and edges with one another and form chains and sheets. All the bonds between cations and anions together form a three-dimensional network.

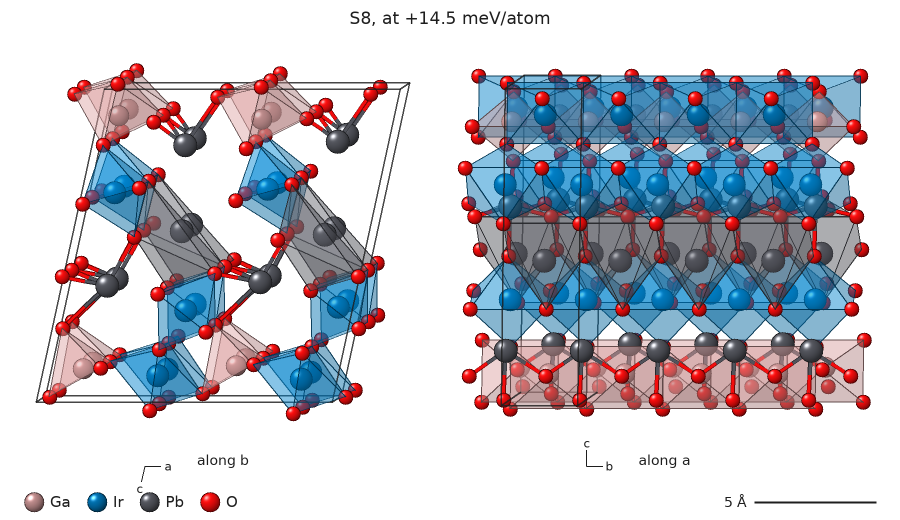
S8, at +14.5 meV/atom, seen along b (left) and along a (right), with its conventional cell outlined. Polyhedra are drawn round Ga, Ir and Pb where four to nine neighbours enclose it.

S9, with 60 atoms in the cell that was calculated:
P1; a 5.586, b 7.356, c 18.891, α 95.1, β 97.0, γ 109.0
Ga 0.093 0.650 0.063
Ga 0.052 0.137 0.064
Ga 0.709 0.969 0.735
Ga 0.733 0.501 0.728
Ga 0.431 0.327 0.399
Ga 0.389 0.800 0.399
Ir 0.338 0.655 0.838
Ir 0.502 0.483 0.003
Ir 0.483 0.984 0.002
Ir 0.523 0.637 0.562
Ir 0.144 0.812 0.674
Ir 0.146 0.324 0.673
Ir 0.673 0.320 0.170
Ir 0.841 0.152 0.337
Ir 0.823 0.647 0.334
Pb 0.895 0.313 0.914
Pb 0.169 0.448 0.220
Pb 0.675 0.812 0.160
Pb 0.839 0.786 0.887
Pb 0.004 0.985 0.506
Pb 0.341 0.162 0.828
Pb 0.232 0.979 0.248
Pb 0.534 0.143 0.587
Pb 0.015 0.493 0.502
O 0.843 0.587 0.974
O 0.943 0.534 0.820
O 0.149 0.390 0.034
O 0.399 0.450 0.766
O 0.263 0.714 0.161
O 0.156 0.921 0.047
O 0.457 0.732 0.038
O 0.305 0.457 0.905
O 0.819 0.033 0.969
O 0.603 0.523 0.236
O 0.734 0.515 0.098
O 0.485 0.223 0.965
O 0.473 0.845 0.632
O 0.581 0.853 0.497
O 0.847 0.777 0.726
O 0.059 0.756 0.428
O 0.929 0.075 0.828
O 0.788 0.213 0.702
O 0.254 0.095 0.676
O 0.911 0.747 0.580
O 0.482 0.440 0.635
O 0.262 0.857 0.904
O 0.388 0.857 0.766
O 0.019 0.537 0.674
O 0.184 0.254 0.307
O 0.278 0.219 0.153
O 0.494 0.056 0.373
O 0.725 0.113 0.097
O 0.595 0.417 0.500
O 0.500 0.593 0.378
O 0.792 0.398 0.375
O 0.640 0.122 0.237
O 0.160 0.696 0.302
O 0.939 0.230 0.576
O 0.080 0.211 0.431
O 0.831 0.891 0.300
Ga has 5 or 6 O at 1.82–2.25 Å; Ir has 5 or 6 O at 1.91–2.08 Å; Pb has 4 to 7 O at 2.18–2.60 Å (uncounted ones from 2.62); Ir–Pb contacts of 2.64–2.66 Å.
Volume 12.02 Å³/atom. Energy +14.8 meV/atom.
By those neighbours, the Ga polyhedra share corners with one another and form chains; the Ir polyhedra share corners with one another and form sheets; the Pb polyhedra share corners and edges with one another and form chains and sheets. All the bonds between cations and anions together form a three-dimensional network.

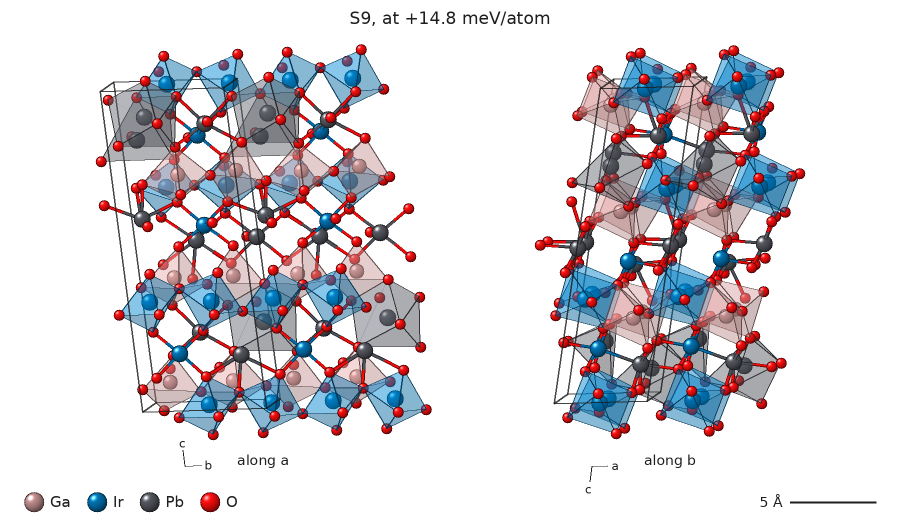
S9, at +14.8 meV/atom, seen along a (left) and along b (right), with its conventional cell outlined. Polyhedra are drawn round Ga, Ir and Pb where four to nine neighbours enclose it.

S10, with 20 atoms in the cell that was calculated:
P1; a 3.150, b 6.446, c 13.080, α 100.5, β 94.2, γ 103.3
Ga 0.351 0.017 0.869
Ga 0.823 0.854 0.079
Ir 0.448 0.965 0.319
Ir 0.599 0.626 0.688
Ir 0.106 0.508 0.910
Pb 0.589 0.363 0.161
Pb 0.961 0.507 0.445
Pb 0.084 0.078 0.586
O 0.875 0.789 0.344
O 0.964 0.153 0.077
O 0.648 0.531 0.012
O 0.921 0.170 0.863
O 0.211 0.824 0.739
O 0.568 0.126 0.465
O 0.023 0.144 0.294
O 0.335 0.825 0.164
O 0.281 0.831 0.963
O 0.582 0.516 0.817
O 0.996 0.443 0.630
O 0.599 0.723 0.552
Ga has 4 or 6 O at 1.85–2.17 Å; Ir has 6 O at 1.95–2.08 Å; Pb has 3 to 5 O at 2.20–2.56 Å.
Volume 12.62 Å³/atom. Energy +14.8 meV/atom.
By those neighbours, the Ga polyhedra share corners and edges with one another and form chains; the Ir polyhedra share corners and edges with one another and form chains; the Pb polyhedra share corners and edges with one another and form chains and sheets. All the bonds between cations and anions together form a three-dimensional network.

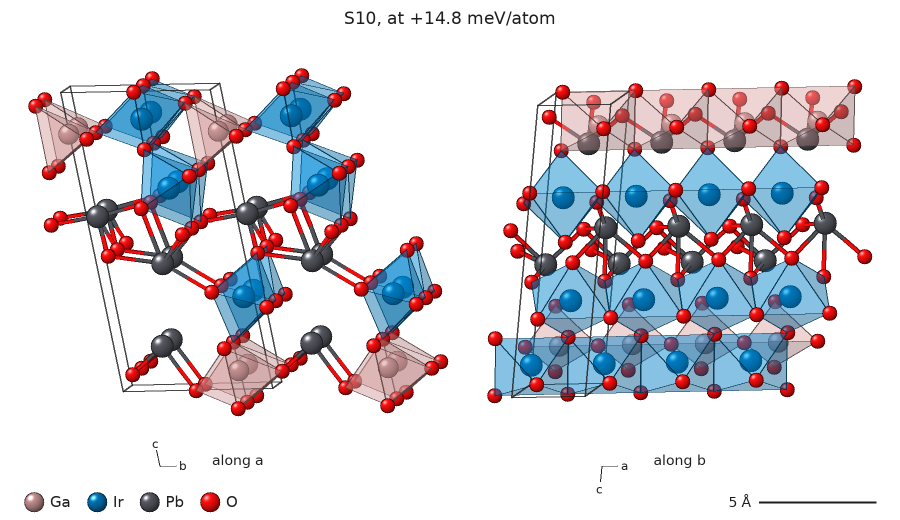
S10, at +14.8 meV/atom, seen along a (left) and along b (right), with its conventional cell outlined. Polyhedra are drawn round Ga and Ir.

S11, with 60 atoms in the cell that was calculated:
P1; a 7.353, b 8.913, c 11.666, α 77.3, β 88.8, γ 76.9
Ga 0.579 0.127 0.955
Ga 0.743 0.455 0.269
Ga 0.236 0.463 0.286
Ga 0.906 0.802 0.605
Ga 0.079 0.115 0.935
Ga 0.143 0.827 0.839
Ir 0.644 0.841 0.333
Ir 0.305 0.167 0.164
Ir 0.816 0.163 0.162
Ir 0.402 0.787 0.612
Ir 0.313 0.175 0.666
Ir 0.974 0.503 0.499
Ir 0.481 0.499 0.493
Ir 0.973 0.504 0.998
Ir 0.645 0.835 0.817
Pb 0.066 0.142 0.424
Pb 0.911 0.754 0.093
Pb 0.466 0.481 0.011
Pb 0.740 0.477 0.753
Pb 0.573 0.093 0.426
Pb 0.143 0.816 0.347
Pb 0.417 0.805 0.087
Pb 0.239 0.416 0.768
Pb 0.813 0.151 0.684
O 0.314 0.238 0.314
O 0.699 0.678 0.228
O 0.316 0.098 0.008
O 0.468 0.738 0.448
O 0.517 0.341 0.875
O 0.838 0.126 0.997
O 0.548 0.212 0.106
O 0.415 0.938 0.232
O 0.773 0.221 0.317
O 0.159 0.590 0.886
O 0.195 0.399 0.110
O 0.075 0.103 0.210
O 0.992 0.571 0.649
O 0.367 0.015 0.565
O 0.979 0.429 0.345
O 0.135 0.072 0.781
O 0.173 0.675 0.207
O 0.499 0.466 0.326
O 0.216 0.544 0.438
O 0.081 0.273 0.569
O 0.434 0.555 0.650
O 0.824 0.929 0.219
O 0.868 0.738 0.444
O 0.743 0.438 0.543
O 0.656 0.905 0.973
O 0.018 0.343 0.892
O 0.664 0.763 0.666
O 0.797 0.402 0.116
O 0.824 0.027 0.544
O 0.147 0.825 0.558
O 0.906 0.866 0.766
O 0.742 0.607 0.896
O 0.112 0.883 0.983
O 0.485 0.267 0.547
O 0.537 0.068 0.771
O 0.387 0.782 0.790
Ga has 5 or 6 O at 1.85–2.13 Å; Ir has 5 or 6 O at 1.92–2.11 Å; Pb has 4 to 8 O at 2.15–2.68 Å (uncounted ones from 2.67); Ir–Pb contacts of 2.63–2.65 Å.
Volume 12.11 Å³/atom. Energy +15.5 meV/atom.
By those neighbours, the Ga polyhedra share corners and edges with one another and form chains; the Ir polyhedra share corners and edges with one another and form a three-dimensional network; the Pb polyhedra share corners and edges with one another and form chains. All the bonds between cations and anions together form a three-dimensional network.

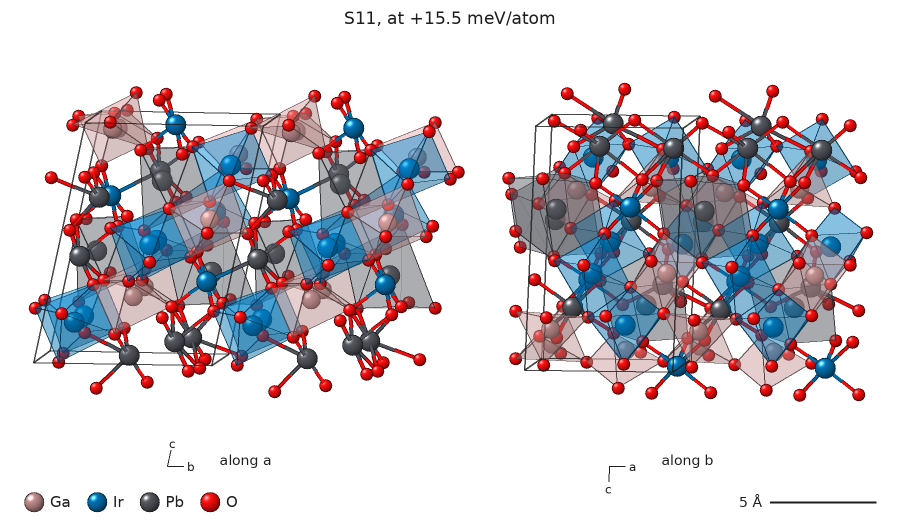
S11, at +15.5 meV/atom, seen along a (left) and along b (right), with its conventional cell outlined. Polyhedra are drawn round Ga, Ir and Pb where four to nine neighbours enclose it.

S12, with 60 atoms in the cell that was calculated:
P1; a 7.225, b 9.399, c 11.250, α 76.1, β 85.8, γ 77.9
Ga 0.715 0.479 0.750
Ga 0.379 0.815 0.604
Ga 0.054 0.133 0.414
Ga 0.719 0.471 0.267
Ga 0.398 0.794 0.090
Ga 0.188 0.829 0.852
Ir 0.355 0.167 0.663
Ir 0.855 0.174 0.673
Ir 0.508 0.504 0.506
Ir 0.685 0.829 0.331
Ir 0.183 0.824 0.338
Ir 0.843 0.163 0.171
Ir 0.041 0.126 0.920
Ir 0.018 0.491 0.000
Ir 0.519 0.490 0.005
Pb 0.905 0.832 0.597
Pb 0.538 0.134 0.457
Pb 0.001 0.482 0.503
Pb 0.248 0.487 0.263
Pb 0.869 0.792 0.125
Pb 0.329 0.140 0.169
Pb 0.566 0.157 0.928
Pb 0.196 0.482 0.788
Pb 0.666 0.809 0.841
O 0.845 0.095 0.521
O 0.241 0.210 0.821
O 0.840 0.271 0.817
O 0.372 0.939 0.718
O 0.931 0.553 0.673
O 0.529 0.617 0.637
O 0.734 0.379 0.594
O 0.610 0.115 0.739
O 0.189 0.730 0.721
O 0.327 0.394 0.623
O 0.100 0.207 0.587
O 0.985 0.001 0.807
O 0.175 0.748 0.190
O 0.574 0.880 0.492
O 0.183 0.914 0.486
O 0.691 0.601 0.383
O 0.264 0.215 0.341
O 0.863 0.275 0.301
O 0.070 0.038 0.265
O 0.935 0.774 0.410
O 0.523 0.388 0.379
O 0.662 0.054 0.287
O 0.429 0.864 0.251
O 0.276 0.624 0.432
O 0.500 0.424 0.853
O 0.919 0.537 0.165
O 0.524 0.575 0.154
O 0.027 0.262 0.047
O 0.607 0.876 0.013
O 0.227 0.943 0.979
O 0.410 0.703 0.936
O 0.271 0.437 0.076
O 0.854 0.048 0.041
O 0.000 0.716 0.960
O 0.761 0.534 0.918
O 0.615 0.286 0.094
Ga has 5 or 6 O at 1.88–2.17 Å; Ir has 5 or 6 O at 1.93–2.12 Å; Pb has 4 to 7 O at 2.16–2.66 Å (uncounted ones from 2.60); Ir–Pb contacts of 2.63–2.64 Å.
Volume 12.08 Å³/atom. Energy +16.4 meV/atom.
By those neighbours, the Ga polyhedra share corners and edges with one another and form chains; the Ir polyhedra share corners and edges with one another and form sheets; the Pb polyhedra share corners and edges with one another and form chains. All the bonds between cations and anions together form a three-dimensional network.

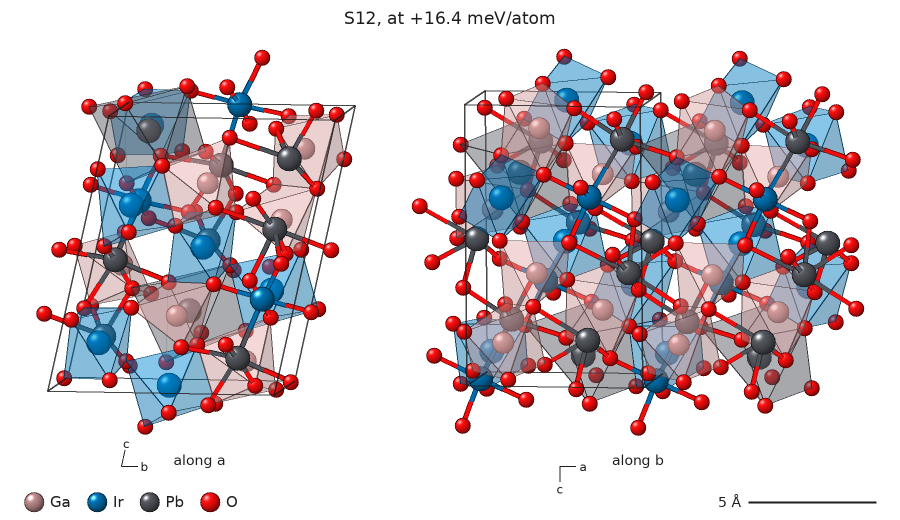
S12, at +16.4 meV/atom, seen along a (left) and along b (right), with its conventional cell outlined. Polyhedra are drawn round Ga, Ir and Pb where four to nine neighbours enclose it.

S13, with 60 atoms in the cell that was calculated:
P1; a 5.597, b 7.237, c 18.803, α 97.1, β 91.5, γ 105.2
Ga 0.215 0.953 0.234
Ga 0.093 0.127 0.073
Ga 0.542 0.616 0.572
Ga 0.401 0.798 0.398
Ga 0.883 0.286 0.909
Ga 0.756 0.463 0.739
Ir 0.269 0.447 0.225
Ir 0.650 0.345 0.168
Ir 0.664 0.838 0.162
Ir 0.836 0.681 0.323
Ir 0.994 0.513 0.492
Ir 0.193 0.353 0.668
Ir 0.338 0.685 0.835
Ir 0.342 0.186 0.833
Ir 0.522 0.011 0.999
Pb 0.095 0.653 0.076
Pb 0.820 0.171 0.318
Pb 0.427 0.339 0.402
Pb 0.604 0.136 0.569
Pb 0.988 0.010 0.496
Pb 0.152 0.819 0.660
Pb 0.773 0.000 0.747
Pb 0.957 0.776 0.894
Pb 0.484 0.487 0.993
O 0.327 0.713 0.190
O 0.044 0.338 0.138
O 0.028 0.944 0.139
O 0.449 0.218 0.073
O 0.194 0.208 0.272
O 0.202 0.841 0.325
O 0.844 0.861 0.254
O 0.719 0.584 0.123
O 0.156 0.910 0.002
O 0.882 0.466 0.253
O 0.559 0.079 0.204
O 0.542 0.827 0.064
O 0.640 0.403 0.516
O 0.344 0.005 0.463
O 0.353 0.622 0.467
O 0.751 0.885 0.394
O 0.529 0.858 0.622
O 0.558 0.482 0.658
O 0.179 0.516 0.587
O 0.048 0.270 0.442
O 0.470 0.571 0.317
O 0.238 0.132 0.599
O 0.897 0.740 0.544
O 0.857 0.513 0.396
O 0.996 0.076 0.860
O 0.673 0.670 0.795
O 0.703 0.295 0.812
O 0.118 0.560 0.742
O 0.865 0.526 0.960
O 0.886 0.165 0.999
O 0.515 0.190 0.927
O 0.394 0.929 0.792
O 0.830 0.249 0.674
O 0.570 0.797 0.924
O 0.250 0.427 0.875
O 0.222 0.178 0.736
Ga has 5 or 6 O at 1.85–2.23 Å; Ir has 5 or 6 O at 1.93–2.30 Å; Pb has 5 or 7 O at 2.11–2.67 Å (uncounted ones from 2.67); Ir–Ir contacts of 2.65 Å; Ir–Pb contacts of 2.63 Å.
Volume 12.13 Å³/atom. Energy +17.1 meV/atom.
By those neighbours, the Ga polyhedra share corners with one another and form chains; the Ir polyhedra share corners and edges with one another and form a three-dimensional network; the Pb polyhedra share corners and edges with one another and form chains. All the bonds between cations and anions together form a three-dimensional network.

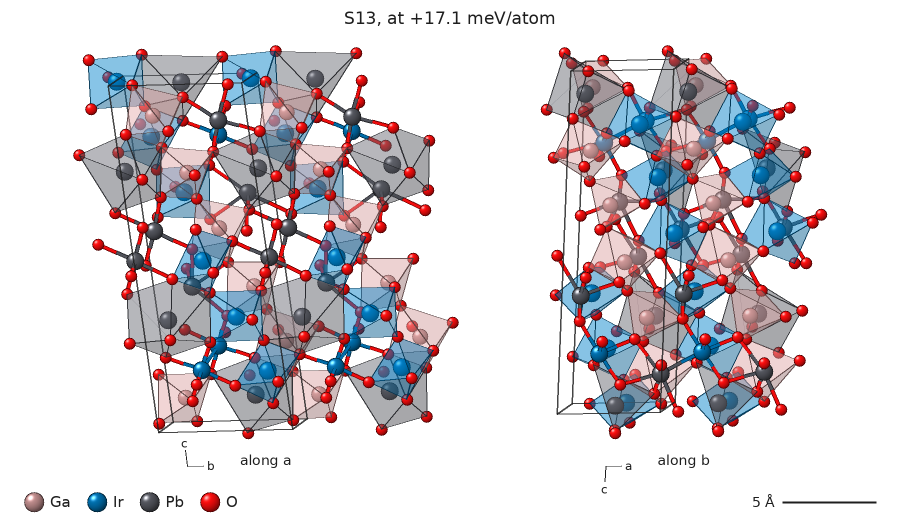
S13, at +17.1 meV/atom, seen along a (left) and along b (right), with its conventional cell outlined. Polyhedra are drawn round Ga, Ir and Pb where four to nine neighbours enclose it.

S14, with 40 atoms in the cell that was calculated:
P1; a 5.517, b 7.360, c 12.024, α 90.1, β 95.0, γ 92.9
Ga 0.234 0.949 0.234
Ga 0.510 0.694 0.488
Ga 0.758 0.441 0.739
Ga 0.991 0.219 0.995
Ir 0.468 0.185 0.494
Ir 0.259 0.236 0.756
Ir 0.491 0.002 0.009
Ir 0.961 0.690 0.993
Ir 0.724 0.749 0.257
Ir 0.994 0.503 0.519
Pb 0.738 0.968 0.759
Pb 0.035 0.015 0.502
Pb 0.736 0.228 0.255
Pb 0.203 0.485 0.264
Pb 0.531 0.525 0.008
Pb 0.265 0.721 0.755
O 0.545 0.228 0.662
O 0.645 0.948 0.524
O 0.407 0.760 0.334
O 0.199 0.728 0.551
O 0.391 0.152 0.326
O 0.717 0.592 0.604
O 0.548 0.921 0.161
O 0.088 0.012 0.692
O 0.318 0.432 0.461
O 0.811 0.276 0.467
O 0.940 0.961 0.314
O 0.423 0.070 0.855
O 0.022 0.742 0.162
O 0.143 0.457 0.027
O 0.948 0.244 0.838
O 0.682 0.235 0.046
O 0.913 0.648 0.827
O 0.206 0.096 0.089
O 0.073 0.410 0.668
O 0.559 0.519 0.197
O 0.807 0.925 0.958
O 0.304 0.774 0.964
O 0.469 0.445 0.820
O 0.808 0.619 0.396
Ga has 4 or 6 O at 1.84–2.17 Å; Ir has 5 or 6 O at 1.92–2.08 Å; Pb has 4 to 6 O at 2.17–2.64 Å (uncounted ones from 2.65); Ir–Pb contacts of 2.63–2.65 Å.
Volume 12.14 Å³/atom. Energy +17.2 meV/atom.
By those neighbours, the Ga polyhedra share corners with one another and form chains; the Ir polyhedra share corners with one another and form sheets; the Pb polyhedra share corners and edges with one another and form chains. All the bonds between cations and anions together form a three-dimensional network.

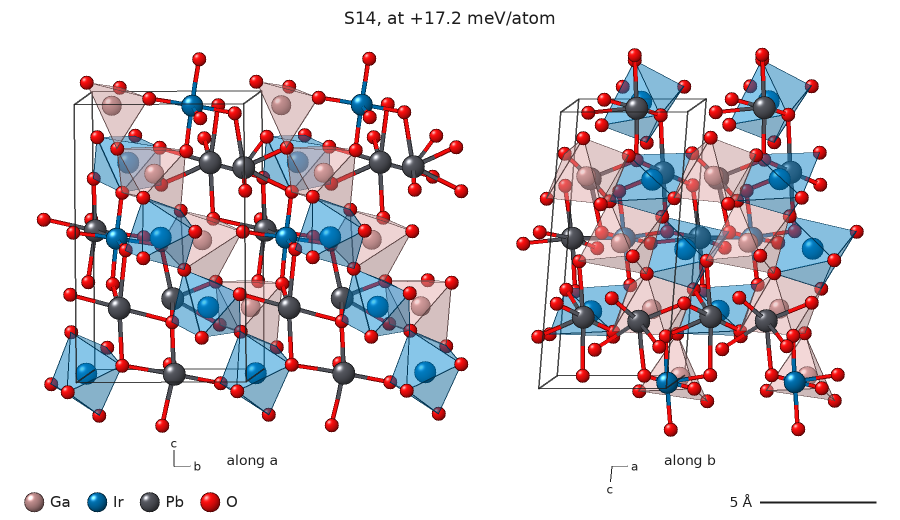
S14, at +17.2 meV/atom, seen along a (left) and along b (right), with its conventional cell outlined. Polyhedra are drawn round Ga and Ir where four to nine neighbours enclose it.

S15, with 60 atoms in the cell that was calculated:
P1; a 7.764, b 7.776, c 13.308, α 79.7, β 79.7, γ 75.1
Ga 0.685 0.020 0.882
Ga 0.933 0.937 0.080
Ga 0.352 0.352 0.881
Ga 0.605 0.263 0.084
Ga 0.279 0.951 0.912
Ga 0.019 0.686 0.882
Ir 0.708 0.041 0.319
Ir 0.382 0.717 0.697
Ir 0.610 0.613 0.914
Ir 0.373 0.374 0.318
Ir 0.048 0.050 0.696
Ir 0.271 0.606 0.073
Ir 0.041 0.706 0.318
Ir 0.716 0.384 0.697
Ir 0.945 0.275 0.915
Pb 0.510 0.842 0.168
Pb 0.633 0.635 0.454
Pb 0.664 0.999 0.617
Pb 0.171 0.167 0.168
Pb 0.301 0.968 0.454
Pb 0.332 0.333 0.615
Pb 0.835 0.506 0.169
Pb 0.966 0.301 0.454
Pb 0.999 0.667 0.615
O 0.962 0.961 0.343
O 0.784 0.781 0.083
O 0.436 0.777 0.013
O 0.781 0.781 0.869
O 0.784 0.120 0.754
O 0.610 0.943 0.461
O 0.781 0.782 0.294
O 0.785 0.116 0.168
O 0.781 0.109 0.972
O 0.444 0.785 0.820
O 0.642 0.643 0.633
O 0.976 0.978 0.577
O 0.628 0.296 0.343
O 0.449 0.117 0.085
O 0.102 0.095 0.014
O 0.443 0.111 0.876
O 0.452 0.452 0.754
O 0.276 0.276 0.460
O 0.449 0.115 0.294
O 0.446 0.447 0.167
O 0.443 0.447 0.972
O 0.116 0.111 0.820
O 0.307 0.975 0.632
O 0.645 0.313 0.577
O 0.294 0.627 0.343
O 0.112 0.445 0.085
O 0.763 0.430 0.016
O 0.113 0.447 0.871
O 0.118 0.786 0.754
O 0.943 0.610 0.460
O 0.113 0.448 0.294
O 0.113 0.782 0.167
O 0.117 0.778 0.971
O 0.776 0.442 0.823
O 0.975 0.308 0.633
O 0.310 0.644 0.577
Ga has 4 or 6 O at 1.83–2.20 Å; Ir has 6 O at 1.95–2.07 Å; Pb has 3 to 6 O at 2.20–2.74 Å (uncounted ones from 2.79).
Volume 12.61 Å³/atom. Energy +18.0 meV/atom.
By those neighbours, the Ga polyhedra share corners and edges with one another and form sheets; the Ir polyhedra share corners and edges with one another and form chains; the Pb polyhedra share corners and edges with one another and form chains and sheets. All the bonds between cations and anions together form a three-dimensional network.

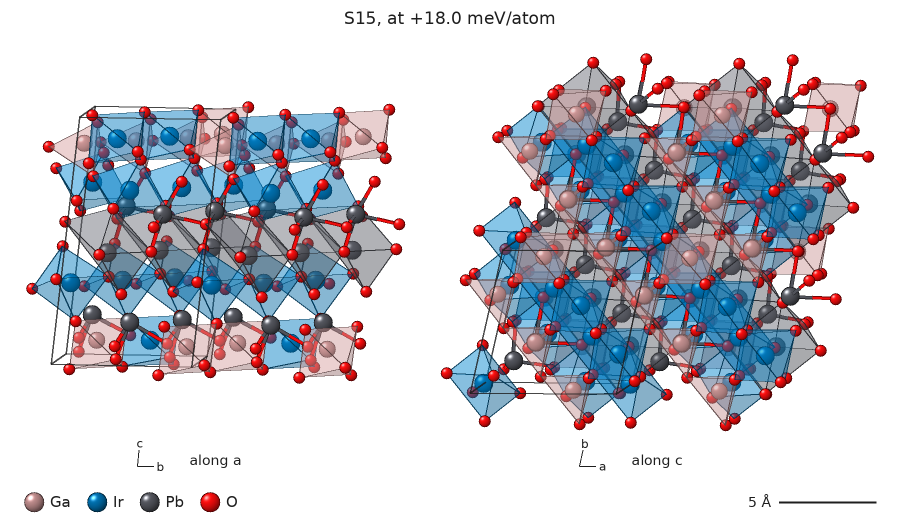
S15, at +18.0 meV/atom, seen along a (left) and along c (right), with its conventional cell outlined. Polyhedra are drawn round Ga, Ir and Pb where four to nine neighbours enclose it.

S16, with 60 atoms in the cell that was calculated:
P1; a 7.267, b 7.699, c 14.876, α 79.7, β 78.8, γ 63.7
Ga 0.642 0.646 0.167
Ga 0.130 0.655 0.676
Ga 0.970 0.294 0.837
Ga 0.456 0.332 0.340
Ga 0.306 0.976 0.499
Ga 0.784 0.993 0.014
Ir 0.326 0.166 0.159
Ir 0.999 0.496 0.999
Ir 0.823 0.186 0.168
Ir 0.319 0.189 0.662
Ir 0.147 0.845 0.837
Ir 0.297 0.004 0.023
Ir 0.990 0.511 0.493
Ir 0.660 0.850 0.328
Ir 0.485 0.519 0.497
Pb 0.421 0.346 0.839
Pb 0.628 0.672 0.676
Pb 0.509 0.506 0.000
Pb 0.749 0.022 0.501
Pb 0.979 0.348 0.354
Pb 0.646 0.836 0.834
Pb 0.857 0.161 0.662
Pb 0.094 0.677 0.171
Pb 0.187 0.835 0.328
O 0.156 0.251 0.940
O 0.265 0.350 0.265
O 0.844 0.738 0.071
O 0.610 0.167 0.101
O 0.425 0.742 0.093
O 0.600 0.417 0.236
O 0.799 0.423 0.086
O 0.202 0.420 0.087
O 0.339 0.646 0.752
O 0.350 0.835 0.913
O 0.818 0.531 0.904
O 0.168 0.615 0.923
O 0.474 0.961 0.589
O 0.564 0.004 0.954
O 0.156 0.409 0.744
O 0.949 0.844 0.760
O 0.749 0.371 0.764
O 0.917 0.069 0.906
O 0.139 0.084 0.754
O 0.531 0.117 0.745
O 0.668 0.324 0.410
O 0.720 0.506 0.557
O 0.135 0.244 0.564
O 0.499 0.303 0.588
O 0.818 0.617 0.257
O 0.940 0.674 0.599
O 0.492 0.080 0.403
O 0.270 0.512 0.431
O 0.082 0.040 0.432
O 0.290 0.736 0.576
O 0.468 0.757 0.413
O 0.865 0.766 0.417
O 0.023 0.002 0.081
O 0.053 0.178 0.229
O 0.474 0.905 0.230
O 0.843 0.962 0.257
Ga has 5 or 6 O at 1.85–2.20 Å; Ir has 5 or 6 O at 1.93–2.16 Å; Pb has 5 to 7 O at 2.19–2.71 Å (uncounted ones from 2.65); Ir–Ir contacts of 2.65 Å; Ir–Pb contacts of 2.63 Å.
Volume 12.13 Å³/atom. Energy +18.0 meV/atom.
By those neighbours, the Ga polyhedra share corners with one another and form chains; the Ir polyhedra share corners with one another and form a three-dimensional network; the Pb polyhedra share corners and edges with one another and form sheets. All the bonds between cations and anions together form a three-dimensional network.

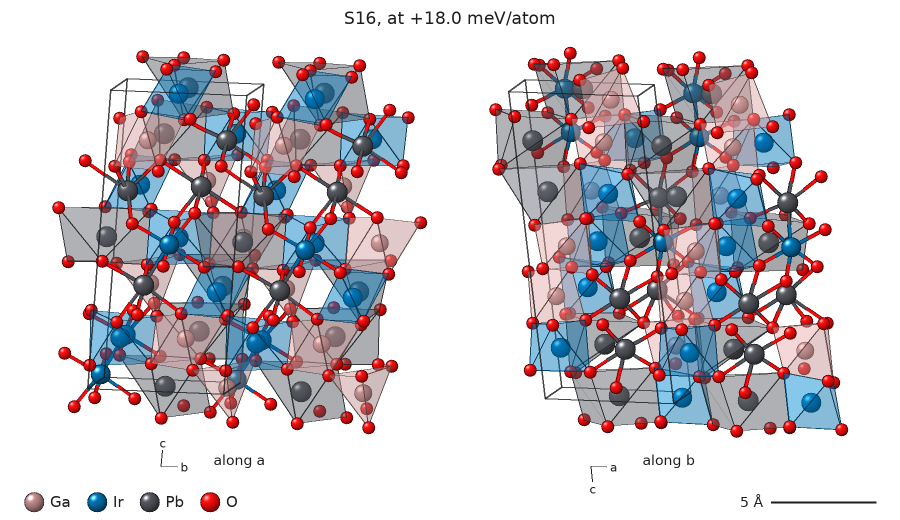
S16, at +18.0 meV/atom, seen along a (left) and along b (right), with its conventional cell outlined. Polyhedra are drawn round Ga, Ir and Pb where four to nine neighbours enclose it.

S17, with 60 atoms in the cell that was calculated:
P1; a 7.417, b 8.883, c 11.563, α 77.8, β 89.1, γ 77.0
Ga 0.584 0.130 0.951
Ga 0.749 0.461 0.265
Ga 0.245 0.469 0.281
Ga 0.915 0.800 0.597
Ga 0.088 0.112 0.931
Ga 0.149 0.829 0.818
Ir 0.653 0.844 0.331
Ir 0.314 0.171 0.162
Ir 0.824 0.167 0.158
Ir 0.417 0.784 0.621
Ir 0.321 0.178 0.663
Ir 0.984 0.503 0.495
Ir 0.491 0.501 0.491
Ir 0.983 0.508 0.996
Ir 0.652 0.839 0.818
Pb 0.072 0.152 0.414
Pb 0.919 0.766 0.086
Pb 0.477 0.486 0.008
Pb 0.754 0.474 0.752
Pb 0.583 0.096 0.426
Pb 0.156 0.822 0.344
Pb 0.418 0.809 0.084
Pb 0.246 0.421 0.766
Pb 0.826 0.148 0.683
O 0.325 0.242 0.313
O 0.710 0.683 0.225
O 0.323 0.103 0.005
O 0.478 0.739 0.449
O 0.528 0.345 0.872
O 0.848 0.118 0.994
O 0.557 0.215 0.104
O 0.423 0.941 0.231
O 0.779 0.227 0.314
O 0.165 0.593 0.882
O 0.206 0.405 0.109
O 0.085 0.106 0.205
O 0.998 0.567 0.647
O 0.373 0.013 0.567
O 0.991 0.433 0.338
O 0.143 0.076 0.774
O 0.179 0.686 0.207
O 0.505 0.474 0.320
O 0.226 0.546 0.438
O 0.090 0.275 0.565
O 0.452 0.553 0.652
O 0.833 0.933 0.216
O 0.880 0.739 0.443
O 0.753 0.441 0.537
O 0.653 0.906 0.975
O 0.024 0.342 0.892
O 0.682 0.768 0.662
O 0.806 0.406 0.111
O 0.846 0.024 0.539
O 0.151 0.811 0.644
O 0.891 0.890 0.783
O 0.754 0.611 0.893
O 0.131 0.880 0.974
O 0.496 0.267 0.546
O 0.541 0.071 0.773
O 0.409 0.775 0.798
Ga has 5 or 6 O at 1.87–2.22 Å (uncounted ones from 2.27); Ir has 5 or 6 O at 1.94–2.14 Å; Pb has 4 to 7 O at 2.16–2.62 Å (uncounted ones from 2.64); Ir–Pb contacts of 2.63–2.66 Å.
Volume 12.08 Å³/atom. Energy +18.2 meV/atom.
By those neighbours, the Ga polyhedra share corners and edges with one another and form chains; the Ir polyhedra share corners and edges with one another and form a three-dimensional network; the Pb polyhedra share corners and edges with one another and form chains. All the bonds between cations and anions together form a three-dimensional network.

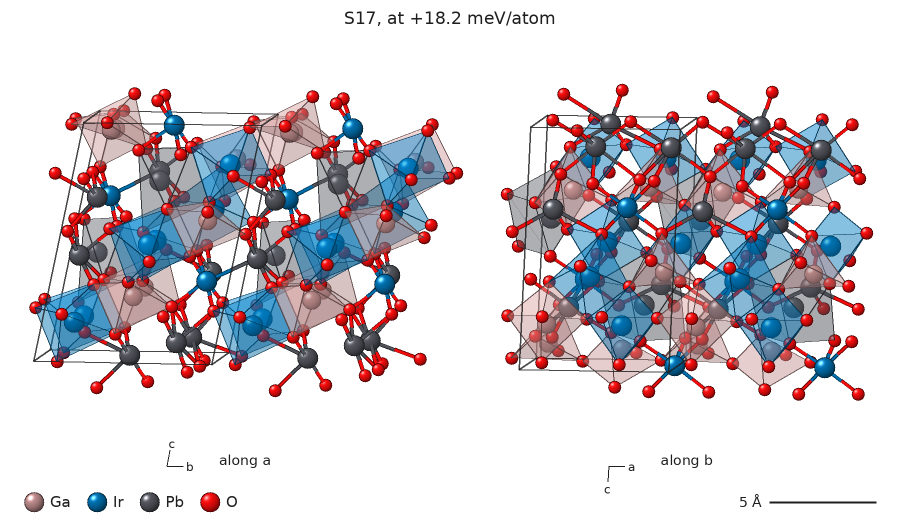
S17, at +18.2 meV/atom, seen along a (left) and along b (right), with its conventional cell outlined. Polyhedra are drawn round Ga, Ir and Pb where four to nine neighbours enclose it.

S18, with 20 atoms in the cell that was calculated:
P-1; a 5.739, b 7.196, c 7.213, α 118.3, β 104.8, γ 92.8
Ga 2i 0.000 0.732 0.535
Ir 1f 0.500 0.000 0.500
Ir 1h 0.500 0.500 0.500
Ir 1d 0.500 0.000 0.000
Pb 2i 0.994 0.756 0.032
Pb 1e 0.500 0.500 0.000
O 2i 0.852 0.132 0.586
O 2i 0.860 0.518 0.606
O 2i 0.530 0.703 0.808
O 2i 0.134 0.925 0.848
O 2i 0.581 0.121 0.823
O 2i 0.357 0.272 0.557
Ga has 5 O at 1.88–2.03 Å; Ir has 6 O at 1.95–2.06 Å; Pb has 6 O at 2.27–2.67 Å.
Volume 12.42 Å³/atom. Energy +18.2 meV/atom.
By those neighbours, the Ga polyhedra share edges with one another and form isolated groups; the Ir polyhedra share corners with one another and form sheets; the Pb polyhedra share corners and edges with one another and form sheets. All the bonds between cations and anions together form a three-dimensional network.

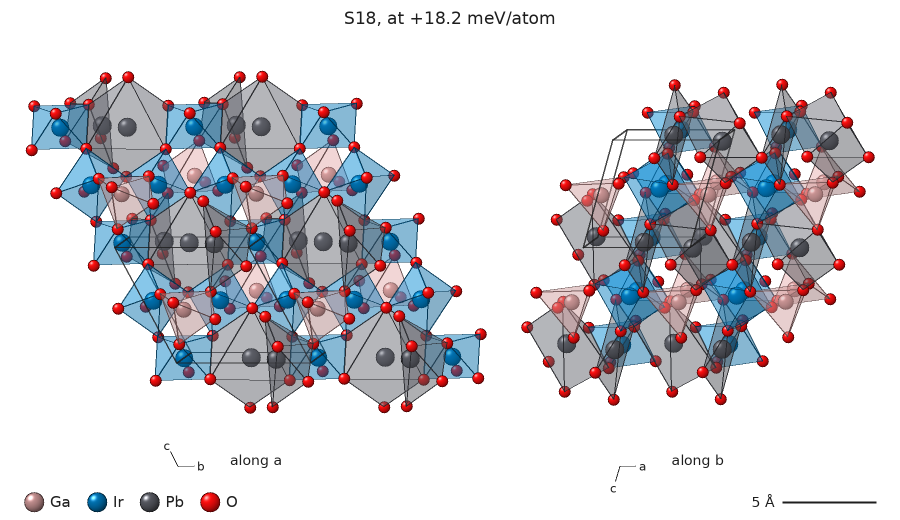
S18, at +18.2 meV/atom, seen along a (left) and along b (right), with its conventional cell outlined. Polyhedra are drawn round Ga, Ir and Pb.

S19, with 60 atoms in the cell that was calculated:
P1; a 7.353, b 8.923, c 11.618, α 77.5, β 88.9, γ 77.1
Ga 0.586 0.135 0.951
Ga 0.752 0.463 0.270
Ga 0.239 0.471 0.291
Ga 0.985 0.505 0.497
Ga 0.086 0.122 0.935
Ga 0.152 0.832 0.839
Ir 0.653 0.850 0.334
Ir 0.313 0.175 0.164
Ir 0.824 0.171 0.162
Ir 0.407 0.796 0.610
Ir 0.323 0.182 0.667
Ir 0.488 0.506 0.492
Ir 0.913 0.807 0.601
Ir 0.981 0.511 0.997
Ir 0.653 0.843 0.818
Pb 0.074 0.153 0.424
Pb 0.918 0.760 0.094
Pb 0.475 0.487 0.013
Pb 0.747 0.486 0.749
Pb 0.579 0.104 0.425
Pb 0.153 0.822 0.344
Pb 0.426 0.813 0.086
Pb 0.246 0.425 0.768
Pb 0.827 0.166 0.684
O 0.320 0.246 0.314
O 0.704 0.687 0.228
O 0.324 0.106 0.007
O 0.476 0.745 0.447
O 0.525 0.351 0.874
O 0.845 0.135 0.996
O 0.556 0.219 0.106
O 0.424 0.945 0.232
O 0.782 0.228 0.317
O 0.166 0.598 0.885
O 0.202 0.405 0.109
O 0.084 0.111 0.209
O 0.002 0.574 0.648
O 0.375 0.025 0.564
O 0.985 0.441 0.345
O 0.145 0.078 0.781
O 0.183 0.681 0.206
O 0.508 0.471 0.326
O 0.222 0.549 0.440
O 0.090 0.279 0.572
O 0.441 0.563 0.649
O 0.834 0.937 0.219
O 0.880 0.746 0.445
O 0.750 0.449 0.540
O 0.665 0.912 0.974
O 0.024 0.350 0.891
O 0.669 0.768 0.667
O 0.805 0.409 0.115
O 0.833 0.041 0.545
O 0.152 0.843 0.550
O 0.917 0.874 0.763
O 0.750 0.615 0.895
O 0.116 0.891 0.983
O 0.491 0.276 0.547
O 0.548 0.077 0.774
O 0.395 0.790 0.790
Ga has 5 or 6 O at 1.85–2.27 Å (uncounted ones from 2.35); Ir has 5 or 6 O at 1.92–2.10 Å; Pb has 4 to 7 O at 2.15–2.66 Å (uncounted ones from 2.58); Ir–Pb contacts of 2.62–2.65 Å.
Volume 12.08 Å³/atom. Energy +18.4 meV/atom.
By those neighbours, the Ga polyhedra share corners and edges with one another and form chains; the Ir polyhedra share corners and edges with one another and form a three-dimensional network; the Pb polyhedra share corners and edges with one another and form chains. All the bonds between cations and anions together form a three-dimensional network.

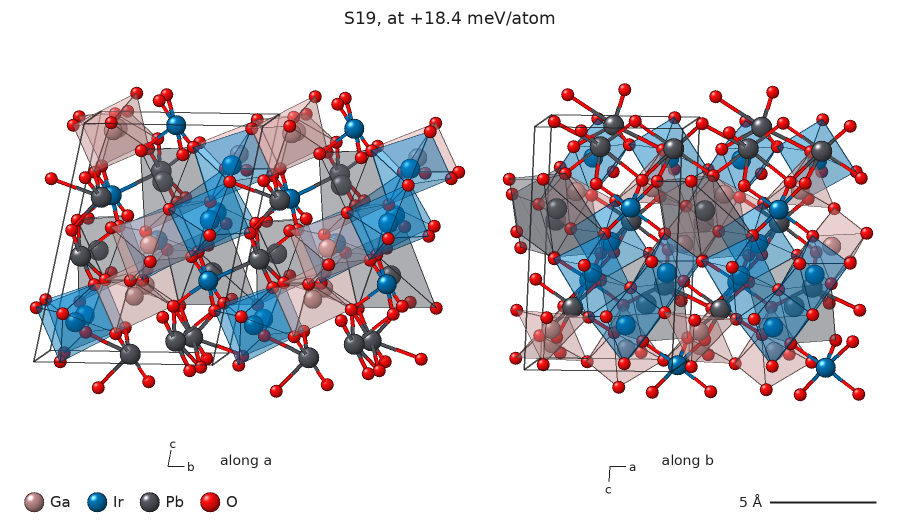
S19, at +18.4 meV/atom, seen along a (left) and along b (right), with its conventional cell outlined. Polyhedra are drawn round Ga, Ir and Pb where four to nine neighbours enclose it.

The lowest state's formation energy from the elements is -1.190 eV per atom. It lies at +111.3 meV/atom against the lowest mixture of the competing phases that were tried. At 0 K in this potential, Ga2Ir3Pb3O12 is unstable against decomposition into Ga2O3, PbO, Ir4Pb4O13 and Ir. In this potential, at 100, 200, 300, 450, 600 and 750 K Ga2Ir3Pb3O12 is unstable, and would split into Ga2O3, Ir, Ir4Pb4O13 and PbO; at 900 K it is unstable, and would split into Ga2O3, Ga2PbO4, Ir and Ir4Pb4O13.
